# Local structure and the atoms' vibrations: Be6Si2SeCl24, polymorph F2

The nominal charges in Be6Si2SeCl24 are Be +2, Si +4, Se +4 and Cl -1.

The phonons here are calculated in the learned interatomic potential that was used for the structure search.

Total scattering and X-ray absorption fine structure see distances between atoms, blurred by vibration. Neighbours tend to move together, so the blur is less than their separate motions would give. For two atoms joined by the unit vector d, the mean square relative displacement is σ² = d·U₁·d + d·U₂·d − 2⟨(d·u₁)(d·u₂)⟩, where U is an atom's own mean square displacement and the last term is summed over all the phonons with their phases.

Polymorph F2's values are those of ordering F2-1 (P1, 33 atoms) alone. It stands for 100% of the weight at 300 K, which is its own and that of any other orderings that weren't calculated and are assigned to it. It is periodic, so disorder among the sites isn't included.

## Polymorph F2

The phonons are the learned potential's, from a supercell of 1782 atoms and a mesh of 12×8×6 wave vectors. Distances are those of its static structure, with no thermal expansion.

### Near contacts

Each row is a set of contacts that symmetry makes equal, in the first shell of its two elements. Two elements are listed if their shortest distance is within 1.25 times the larger of their nearest-neighbour distances. A shell ends at the widest gap in their distances that begins within 1.35 times the shortest. σ² is in Å². The last column is the share of the two atoms' separate motion at 300 K that their moving together removes.

| Pair | Length (Å) | In the primitive cell | σ² at 20 K | σ² at 100 K | σ² at 200 K | σ² at 300 K | σ² at 450 K | σ² at 600 K | Correlation |
| --- | --- | --- | --- | --- | --- | --- | --- | --- | --- |
| Be–Cl | 2.013 | 1 | 0.0043 | 0.0044 | 0.0047 | 0.0053 | 0.0066 | 0.0081 | 90% |
| Be–Cl | 2.013 | 1 | 0.0043 | 0.0044 | 0.0047 | 0.0053 | 0.0066 | 0.0082 | 89% |
| Be–Cl | 2.014 | 1 | 0.0043 | 0.0044 | 0.0047 | 0.0053 | 0.0066 | 0.0082 | 90% |
| Be–Cl | 2.015 | 1 | 0.0044 | 0.0044 | 0.0047 | 0.0053 | 0.0067 | 0.0083 | 90% |
| Be–Cl | 2.015 | 1 | 0.0043 | 0.0044 | 0.0047 | 0.0053 | 0.0067 | 0.0082 | 89% |
| Be–Cl | 2.016 | 1 | 0.0044 | 0.0044 | 0.0047 | 0.0054 | 0.0068 | 0.0083 | 90% |
| Be–Cl | 2.016 | 1 | 0.0044 | 0.0044 | 0.0047 | 0.0054 | 0.0067 | 0.0083 | 90% |
| Be–Cl | 2.017 | 1 | 0.0044 | 0.0044 | 0.0047 | 0.0054 | 0.0068 | 0.0084 | 89% |
| Be–Cl | 2.017 | 1 | 0.0044 | 0.0044 | 0.0047 | 0.0054 | 0.0067 | 0.0083 | 90% |
| Be–Cl | 2.020 | 1 | 0.0044 | 0.0044 | 0.0048 | 0.0054 | 0.0068 | 0.0084 | 90% |
| Be–Cl | 2.021 | 1 | 0.0044 | 0.0045 | 0.0048 | 0.0055 | 0.0069 | 0.0085 | 90% |
| Be–Cl | 2.022 | 1 | 0.0044 | 0.0045 | 0.0048 | 0.0055 | 0.0069 | 0.0085 | 89% |
| Be–Cl | 2.022 | 1 | 0.0044 | 0.0045 | 0.0048 | 0.0055 | 0.0069 | 0.0086 | 90% |
| Be–Cl | 2.022 | 1 | 0.0044 | 0.0045 | 0.0048 | 0.0055 | 0.0069 | 0.0085 | 89% |
| Be–Cl | 2.023 | 1 | 0.0045 | 0.0045 | 0.0048 | 0.0055 | 0.0069 | 0.0086 | 89% |
| Be–Cl | 2.023 | 1 | 0.0044 | 0.0045 | 0.0048 | 0.0055 | 0.0069 | 0.0086 | 89% |
| Be–Cl | 2.024 | 1 | 0.0045 | 0.0045 | 0.0048 | 0.0056 | 0.0070 | 0.0086 | 90% |
| Be–Cl | 2.024 | 1 | 0.0045 | 0.0045 | 0.0048 | 0.0055 | 0.0070 | 0.0086 | 89% |
| Be–Cl | 2.024 | 1 | 0.0045 | 0.0045 | 0.0048 | 0.0056 | 0.0070 | 0.0087 | 89% |
| Be–Cl | 2.024 | 1 | 0.0045 | 0.0045 | 0.0048 | 0.0055 | 0.0070 | 0.0086 | 89% |
| Be–Cl | 2.026 | 1 | 0.0045 | 0.0045 | 0.0048 | 0.0055 | 0.0070 | 0.0086 | 89% |
| Be–Cl | 2.026 | 1 | 0.0045 | 0.0045 | 0.0048 | 0.0055 | 0.0070 | 0.0086 | 89% |
| Be–Cl | 2.036 | 1 | 0.0046 | 0.0047 | 0.0050 | 0.0058 | 0.0074 | 0.0092 | 89% |
| Be–Cl | 2.037 | 1 | 0.0046 | 0.0047 | 0.0051 | 0.0058 | 0.0074 | 0.0092 | 88% |
| Si–Cl | 2.007 | 1 | 0.0018 | 0.0018 | 0.0019 | 0.0021 | 0.0025 | 0.0030 | 96% |
| Si–Cl | 2.012 | 1 | 0.0018 | 0.0018 | 0.0019 | 0.0021 | 0.0025 | 0.0031 | 96% |
| Si–Cl | 2.012 | 1 | 0.0018 | 0.0018 | 0.0019 | 0.0021 | 0.0025 | 0.0031 | 96% |
| Si–Cl | 2.013 | 1 | 0.0018 | 0.0018 | 0.0019 | 0.0021 | 0.0025 | 0.0031 | 96% |
| Si–Cl | 2.014 | 1 | 0.0018 | 0.0018 | 0.0019 | 0.0021 | 0.0026 | 0.0031 | 96% |
| Si–Cl | 2.014 | 1 | 0.0018 | 0.0018 | 0.0019 | 0.0021 | 0.0026 | 0.0031 | 96% |
| Si–Cl | 2.015 | 1 | 0.0018 | 0.0018 | 0.0019 | 0.0021 | 0.0026 | 0.0031 | 96% |
| Si–Cl | 2.025 | 1 | 0.0019 | 0.0019 | 0.0020 | 0.0022 | 0.0027 | 0.0033 | 96% |
| Se–Cl | 2.129 | 1 | 0.0017 | 0.0017 | 0.0019 | 0.0022 | 0.0029 | 0.0037 | 95% |
| Se–Cl | 2.133 | 1 | 0.0017 | 0.0017 | 0.0019 | 0.0023 | 0.0030 | 0.0038 | 96% |
| Se–Cl | 2.329 | 1 | 0.0024 | 0.0025 | 0.0031 | 0.0040 | 0.0056 | 0.0073 | 94% |
| Se–Cl | 2.341 | 1 | 0.0024 | 0.0025 | 0.0032 | 0.0042 | 0.0058 | 0.0076 | 94% |

Where a shell is narrow, a measurement sees its thermal σ² and the static variance of its lengths added together. By kind, and split at any gap of over 0.2 Å, these are:

| Pair | Contacts in the primitive cell | Mean length (Å) | Static variance (Å²) | Thermal σ² at 20 K (Å²) | At 300 K | Range of lengths (Å) | Range of σ² at 300 K |
| --- | --- | --- | --- | --- | --- | --- | --- |
| Be–Cl | 24 | 2.021 | 0.0000 | 0.0044 | 0.0055 | 2.013 to 2.037 | 0.0053 to 0.0058 |
| Si–Cl | 8 | 2.014 | 0.0000 | 0.0018 | 0.0021 | 2.007 to 2.025 | 0.0021 to 0.0022 |
| Se–Cl | 4 | 2.233 | 0.0104 | 0.0020 | 0.0032 | 2.129 to 2.341 | 0.0022 to 0.0042 |

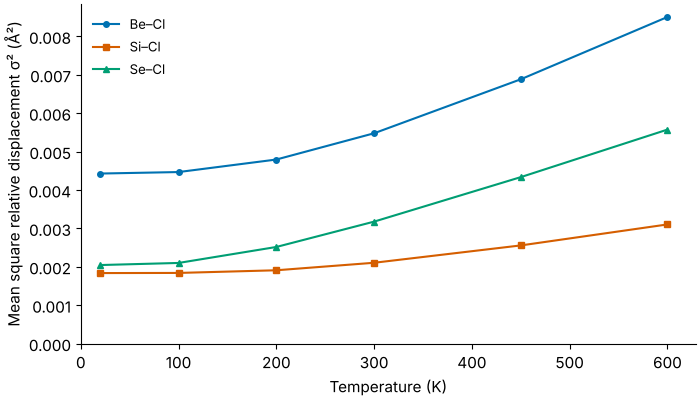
The mean σ² of each kind of near contact in F2. A stiff bond has a small value that rises slowly.

### Pair distribution

Every pair within 13.5 Å adds a Gaussian of variance σ² at its distance. With ρᵢⱼ(r) the pairs of two elements per Å and per atom, each counted from both of its atoms, ρ the atoms per Å³ and w an element's weight, G(r) = Σ wᵢ·wⱼ·ρᵢⱼ(r)/(⟨w⟩²·r) − 4πr·ρ. Here ρ = 1/24.206. For X-rays w is taken as the atomic number, and for neutrons it is the natural element's scattering length in pymatgen's table. At 300 K, in 1/Å²:

| r (Å) | X-rays | neutrons |
| --- | --- | --- |
| 1.20 | −0.62 | −0.62 |
| 1.30 | −0.67 | −0.67 |
| 1.40 | −0.73 | −0.73 |
| 1.50 | −0.78 | −0.78 |
| 1.60 | −0.83 | −0.83 |
| 1.70 | −0.88 | −0.88 |
| 1.80 | −0.92 | −0.89 |
| 1.90 | −0.55 | 0.09 |
| 2.00 | 2.26 | 3.54 |
| 2.10 | 0.94 | 1.47 |
| 2.20 | −0.57 | −0.76 |
| 2.30 | −0.46 | −0.91 |
| 2.40 | −0.76 | −1.02 |
| 2.50 | −1.25 | −1.04 |
| 2.60 | −1.31 | −0.90 |
| 2.70 | −1.37 | −1.12 |
| 2.80 | −1.43 | −1.39 |
| 2.90 | −1.41 | −1.44 |
| 3.00 | −0.92 | −1.03 |
| 3.10 | −0.01 | −0.26 |
| 3.20 | 0.84 | 0.48 |
| 3.30 | 2.23 | 1.74 |
| 3.40 | 2.34 | 1.87 |
| 3.50 | 1.61 | 1.25 |
| 3.60 | 1.11 | 0.82 |
| 3.70 | 1.01 | 0.77 |
| 3.80 | 0.88 | 0.70 |
| 3.90 | 0.55 | 0.49 |
| 4.00 | 0.19 | 0.41 |
| 4.10 | 0.02 | 0.67 |
| 4.20 | −0.05 | 0.85 |
| 4.30 | −0.21 | 0.44 |
| 4.40 | −0.42 | −0.24 |
| 4.50 | −0.61 | −0.72 |
| 4.60 | −0.78 | −0.99 |
| 4.70 | −0.99 | −1.21 |
| 4.80 | −1.20 | −1.39 |
| 4.90 | −1.23 | −1.38 |
| 5.00 | −1.06 | −1.19 |
| 5.10 | −0.76 | −0.83 |
| 5.20 | −0.47 | −0.48 |
| 5.30 | −0.31 | −0.32 |
| 5.40 | −0.31 | −0.33 |
| 5.50 | −0.40 | −0.36 |
| 5.60 | −0.44 | −0.36 |
| 5.70 | −0.30 | −0.25 |
| 5.80 | 0.13 | 0.08 |
| 5.90 | 0.91 | 0.72 |
| 6.00 | 1.80 | 1.50 |
| 6.10 | 2.31 | 1.98 |
| 6.20 | 2.21 | 1.93 |
| 6.30 | 1.75 | 1.57 |
| 6.40 | 1.16 | 1.13 |
| 6.50 | 0.58 | 0.74 |
| 6.60 | 0.09 | 0.45 |
| 6.70 | −0.32 | 0.12 |
| 6.80 | −0.64 | −0.30 |
| 6.90 | −0.84 | −0.67 |
| 7.00 | −0.85 | −0.80 |
| 7.10 | −0.71 | −0.71 |
| 7.20 | −0.49 | −0.50 |
| 7.30 | −0.28 | −0.28 |
| 7.40 | −0.12 | −0.07 |
| 7.50 | 0.00 | 0.11 |
| 7.60 | 0.08 | 0.23 |
| 7.70 | 0.12 | 0.28 |
| 7.80 | 0.14 | 0.23 |
| 7.90 | 0.13 | 0.10 |
| 8.00 | 0.09 | −0.08 |

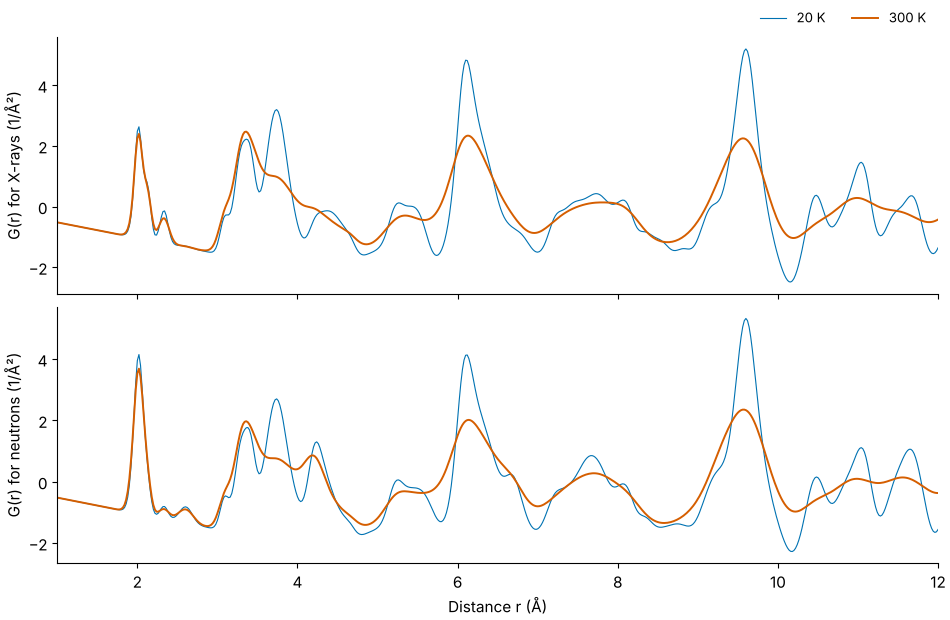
The reduced pair distribution function of F2 at 20 and 300 K, weighted for X-rays and for neutrons. The peaks' widths come from harmonic vibration alone, with no instrument's blur.

### Kinetic energies and isotopes

An atom's kinetic energy K is half of its share of every mode's energy, and its mean force constant is its mass times its mean square angular frequency. K exceeds the classical 3kT/2 by an amount that, when hot, goes as the force constant over the mass, so among one element's sites the stiffest draws the heavy isotopes most. Modes too soft to count elsewhere are given their classical energy here. For a nominal isotope one unit heavier than the element's mean mass m, whether or not it has one, ln β = (K/kT − 3/2)/(m + 1), to first order in the mass. For the first site below at 300 K that is (58.076/25.852 − 1.5)/(9.01 + 1) = 74.56×10⁻³. Between two phases at equilibrium the difference of their 1000 ln β is the vibrational part of the fractionation, per thousand. In the heaviest elements the nucleus's size matters more.

| Element | Atoms | Nearest neighbour (Å) | K at 20 K (meV) | K at 300 K | K at 600 K | Force constant (N/m) | 1000 ln β at 300 K | At 600 K |
| --- | --- | --- | --- | --- | --- | --- | --- | --- |
| Be | 1 | 2.013 | 47.786 | 58.076 | 88.102 | 156 | 74.56 | 20.37 |
| Be | 1 | 2.015 | 47.794 | 58.081 | 88.104 | 156 | 74.58 | 20.37 |
| Be | 1 | 2.013 | 47.763 | 58.059 | 88.090 | 156 | 74.49 | 20.35 |
| Be | 1 | 2.016 | 47.751 | 58.050 | 88.086 | 156 | 74.46 | 20.34 |
| Be | 1 | 2.015 | 48.016 | 58.237 | 88.195 | 157 | 75.18 | 20.55 |
| Be | 1 | 2.014 | 47.979 | 58.211 | 88.180 | 157 | 75.08 | 20.52 |
| Si | 1 | 2.012 | 42.312 | 55.932 | 86.954 | 433 | 22.81 | 6.25 |
| Si | 1 | 2.007 | 42.275 | 55.895 | 86.933 | 432 | 22.77 | 6.24 |
| Cl | 1 | 2.013 | 18.055 | 42.703 | 79.610 | 117 | 4.17 | 1.09 |
| Cl | 1 | 2.022 | 17.695 | 42.533 | 79.515 | 112 | 3.98 | 1.04 |
| Cl | 1 | 2.017 | 17.781 | 42.553 | 79.527 | 113 | 4.01 | 1.05 |
| Cl | 1 | 2.015 | 17.661 | 42.550 | 79.526 | 113 | 4.00 | 1.05 |
| Cl | 1 | 2.329 | 13.640 | 40.988 | 78.683 | 64 | 2.35 | 0.60 |
| Cl | 1 | 2.014 | 17.334 | 43.100 | 79.854 | 132 | 4.59 | 1.22 |
| Cl | 1 | 2.133 | 16.576 | 42.352 | 79.409 | 106 | 3.79 | 0.98 |
| Cl | 1 | 2.015 | 17.246 | 43.078 | 79.842 | 131 | 4.56 | 1.21 |
| Cl | 1 | 2.017 | 17.775 | 42.602 | 79.554 | 114 | 4.06 | 1.06 |
| Cl | 1 | 2.036 | 17.809 | 42.445 | 79.462 | 109 | 3.89 | 1.01 |
| Cl | 1 | 2.016 | 17.729 | 42.550 | 79.526 | 113 | 4.00 | 1.05 |
| Cl | 1 | 2.013 | 17.627 | 42.556 | 79.530 | 113 | 4.01 | 1.05 |
| Cl | 1 | 2.013 | 17.272 | 43.096 | 79.853 | 132 | 4.58 | 1.22 |
| Cl | 1 | 2.341 | 13.153 | 40.872 | 78.623 | 60 | 2.22 | 0.57 |
| Cl | 1 | 2.025 | 17.591 | 43.036 | 79.810 | 129 | 4.52 | 1.20 |
| Cl | 1 | 2.129 | 16.655 | 42.403 | 79.437 | 107 | 3.85 | 1.00 |
| Cl | 1 | 2.021 | 17.741 | 42.554 | 79.527 | 113 | 4.01 | 1.05 |
| Cl | 1 | 2.015 | 17.877 | 42.642 | 79.576 | 115 | 4.10 | 1.07 |
| Cl | 1 | 2.023 | 17.593 | 42.513 | 79.506 | 111 | 3.96 | 1.03 |
| Cl | 1 | 2.022 | 17.657 | 42.529 | 79.515 | 112 | 3.98 | 1.04 |
| Cl | 1 | 2.014 | 17.249 | 43.087 | 79.847 | 132 | 4.57 | 1.22 |
| Cl | 1 | 2.012 | 17.270 | 43.105 | 79.858 | 132 | 4.59 | 1.22 |
| Cl | 1 | 2.012 | 17.333 | 43.112 | 79.862 | 133 | 4.60 | 1.22 |
| Cl | 1 | 2.007 | 17.488 | 43.193 | 79.908 | 135 | 4.68 | 1.25 |
| Se | 1 | 2.129 | 18.015 | 42.860 | 79.672 | 268 | 1.97 | 0.51 |

## Limits

As a test, six supercells were drawn from the harmonic phonons' own distribution of displacements, with zero-point motion. This is the rms force that the harmonic constants miss in them, as a share of the whole, at the first of 100, 300 and 600 K where it passes 40%. The test's supercell is smaller than the phonons', and has harmonic constants of its own. A large share need not shift an element's mean frequency much.

| T (K) | All atoms of F2 | Be | Si | Cl | Se |
| --- | --- | --- | --- | --- | --- |
| 300 | 35% | 27% | 28% | 39% | 42% |
| 600 | 50% | 38% | 37% | 56% | 54% |

The motion is harmonic, so the peaks are symmetric. These values have no error bar of their own. In F2 50% of the rms force at 600 K isn't harmonic, so its values at that temperature and above are rough. For Se in F2 42% of the rms force isn't harmonic at 300 K, so that element's motion is rough from there. No separate long-range electric term is added to the phonons, so the splitting of longitudinal from transverse optical modes is missing at Γ and rough near it.
